# Polymorphs under pressure: Cs2SrRhCl7, polymorph S1

DFT here is VASP in r²SCAN+rVV10.

The nominal charges in Cs2SrRhCl7 are Cs +1, Sr +2, Rh +3 and Cl -1.

## The polymorphs of Cs2SrRhCl7 under pressure

Pressure favours the denser polymorph, since its free energy rises at a rate equal to its volume. All are counted from S1, which has the lowest free energy at 300 K among those calculated in DFT, though it need not have the lowest static energy. To first order, one that lies ΔF above it and differs in volume by ΔV overtakes it at P = −ΔF/ΔV, where one GPa times one Å³ is 6.2415 meV. The static energy ΔE gives a second estimate, without vibrations or the orderings' entropy.

No new runs are needed for this. A static energy is that of the polymorph's lowest state, as it was relaxed for the ranking in r²SCAN+rVV10, with no spin–orbit coupling, and a volume is the mean over its states by their shares at 300 K. The free energies are those of the polymorphs' ranking, which adds the learned potential's harmonic vibrations and the orderings' entropy to DFT's energies. A relaxation settles a volume only roughly, so a ΔV within a chosen 0.5%, here 0.147 Å³/atom, is taken to leave the crossing unresolved.

| polymorph | volume (Å³/atom) | ΔV (Å³/atom) | ΔF at 300 K (meV/atom) | static ΔE (meV/atom) | crossing at 300 K (GPa) | static crossing (GPa) |
| --- | --- | --- | --- | --- | --- | --- |
| S1 | 29.485 | 0.000 | 0.00 | 0.00 | — | — |
| F1 | 29.754 | +0.269 | +6.09 | +3.30 | none | none |
| S7 | 29.415 | -0.070 | +12.26 | +7.42 | unresolved | unresolved |
| S44 | 28.595 | -0.890 | +19.58 | +17.92 | above 3.5 | 3.23 |
| S29 | 29.956 | +0.471 | +22.73 | +18.38 | none | none |
| S97 | 29.186 | -0.299 | +26.31 | +25.55 | above 3.5 | above 3.5 |
| S74 | 33.569 | +4.084 | +31.91 | +28.73 | none | none |

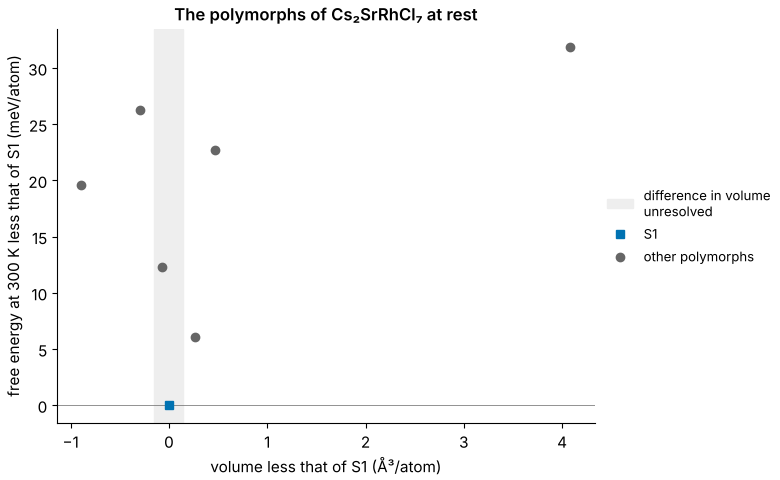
Each polymorph's free energy at 300 K against its static volume, both counted from those of S1. Pressure favours the points to the left.

First order neglects that two polymorphs may compress differently, so it holds only at a pressure that is small beside the bulk modulus. That of S1 is 17.5 GPa, and the order is followed to a fifth of it, 3.5 GPa. No polymorph that is more than 0.5% denser overtakes S1 at 300 K up to 3.5 GPa. Allowing for a volume that is up to 0.147 Å³/atom smaller than calculated, S44 might overtake S1 below 3.5 GPa.

### How far to trust it

The thermal terms are the learned potential's and harmonic, which is poor for a polymorph with soft modes, and nothing here measures their error. The volumes are static ones at rest, so thermal expansion is left out. Only polymorphs that were calculated in DFT are compared, so a denser one that is high at rest would be missed, and so would decomposition into other compounds.
